# Inelastic neutron scattering: Ge2Bi3Sb3F32, polymorph S4

The nominal charges in Ge2Bi3Sb3F32 are Ge +4, Bi +3, Sb +5 and F -1.

The phonons here are calculated in the learned interatomic potential that was used for the structure search.

A neutron that creates a phonon loses that phonon's energy, so the scattering at each momentum transfer Q maps the spectrum. For one mode of angular frequency ω and eigenvector e, the strength is |Σ b·exp(−Q·U·Q/2)·(Q·e)/√m|²·(n + 1)·ħ/(2ω). Σ runs over the primitive cell's N atoms, b is the natural element's coherent scattering length in pymatgen's table, U the atom's mean square displacement, m its mass and n the mode's occupation. The dynamical matrix is taken at Q with the atoms' positions in its phases, so e already holds the phase factor through which the atoms interfere. S(Q, E) is the sum of the strengths in an energy bin, averaged over the directions of Q, and divided by N and by the bin's width. Modes under 0.1 THz are left out.

## Polymorph S4

The phonons are the learned potential's, from a supercell of 2920 atoms. In each of 40 shells of Q, 0.25 1/Å thick, 100 vectors were drawn at random. The table gives S(Q, E) in thousandths of fm² per meV and atom, averaged over ranges of Q in 1/Å. Empty rows are skipped. Below the optical modes the scattering comes from few of the vectors, and is the least sure. Warming fills the low modes, but its thermal factor also weakens every one-phonon line, so the warm spectrum can lie under the cold one at high energies.

| Energy (meV) | 20 K, Q 0 to 2 | 20 K, Q 2 to 4 | 20 K, Q 4 to 6 | 20 K, Q 6 to 8 | 20 K, Q 8 to 10 | 300 K, Q 2 to 10 |
| --- | --- | --- | --- | --- | --- | --- |
| 0.0 to 2.5 | 3.1 | 27.9 | 68.3 | 116.1 | 143.1 | 360.3 |
| 2.5 to 5.0 | 5.8 | 79.5 | 185.6 | 326.5 | 408.3 | 542.2 |
| 5.0 to 7.5 | 5.9 | 75.5 | 189.9 | 315.7 | 406.2 | 373.5 |
| 7.5 to 9.9 | 5.2 | 60.7 | 152.1 | 254.2 | 339.5 | 233.1 |
| 9.9 to 12.4 | 3.8 | 39.8 | 101.2 | 168.1 | 218.2 | 139.7 |
| 12.4 to 14.9 | 2.5 | 30.3 | 77.0 | 126.0 | 170.0 | 97.2 |
| 14.9 to 17.4 | 2.2 | 26.6 | 65.2 | 107.8 | 143.4 | 72.2 |
| 17.4 to 19.9 | 1.5 | 19.5 | 45.8 | 76.3 | 108.8 | 49.4 |
| 19.9 to 22.4 | 1.9 | 21.9 | 53.6 | 89.5 | 120.6 | 48.1 |
| 22.4 to 24.8 | 1.7 | 15.8 | 40.2 | 65.7 | 91.0 | 29.6 |
| 24.8 to 27.3 | 2.1 | 18.5 | 45.8 | 78.4 | 104.4 | 33.5 |
| 27.3 to 29.8 | 2.1 | 16.4 | 41.0 | 68.3 | 95.9 | 33.1 |
| 29.8 to 32.3 | 0.5 | 3.5 | 10.2 | 17.9 | 22.6 | 7.2 |
| 32.3 to 34.8 | 4.0 | 20.7 | 49.0 | 86.1 | 118.2 | 26.6 |
| 34.8 to 37.3 | 2.5 | 12.9 | 30.4 | 53.2 | 75.3 | 18.3 |
| 37.3 to 39.8 | 3.4 | 14.8 | 37.6 | 69.7 | 94.8 | 26.6 |
| 39.8 to 42.2 | 2.2 | 9.6 | 25.3 | 45.3 | 63.5 | 18.5 |
| 42.2 to 44.7 | 0.6 | 3.8 | 8.7 | 16.8 | 24.8 | 7.6 |
| 44.7 to 47.2 | 1.0 | 5.6 | 13.7 | 25.8 | 39.5 | 12.0 |
| 47.2 to 49.7 | 0.7 | 3.5 | 9.0 | 16.3 | 23.1 | 7.4 |
| 49.7 to 52.2 | 0.3 | 1.4 | 3.9 | 7.7 | 10.3 | 3.3 |
| 52.2 to 54.7 | 0.4 | 3.6 | 9.3 | 16.2 | 23.5 | 7.5 |
| 54.7 to 57.1 | 0.4 | 2.3 | 6.5 | 11.6 | 15.0 | 5.1 |
| 57.1 to 59.6 | 0.5 | 3.0 | 7.5 | 13.2 | 19.2 | 5.9 |
| 59.6 to 62.1 | 0.4 | 3.5 | 8.6 | 15.4 | 20.9 | 6.0 |
| 62.1 to 64.6 | 0.0 | 0.1 | 0.2 | 0.3 | 0.4 | 0.1 |
| 64.6 to 67.1 | 0.3 | 3.0 | 7.9 | 13.2 | 19.8 | 4.8 |
| 67.1 to 69.6 | 0.6 | 3.9 | 10.4 | 16.4 | 24.7 | 6.7 |
| 69.6 to 72.0 | 0.5 | 3.7 | 9.2 | 15.5 | 23.6 | 6.1 |
| 72.0 to 74.5 | 0.5 | 2.7 | 7.1 | 11.8 | 18.6 | 4.9 |
| 74.5 to 77.0 | 0.4 | 1.7 | 3.9 | 6.4 | 11.0 | 2.8 |
| 77.0 to 79.5 | 1.0 | 3.2 | 8.6 | 16.4 | 24.3 | 6.5 |
| 79.5 to 82.0 | 0.8 | 2.7 | 7.2 | 13.0 | 20.2 | 4.6 |
| 82.0 to 84.5 | 0.3 | 1.3 | 3.2 | 5.6 | 8.9 | 1.9 |
| 84.5 to 87.0 | 0.3 | 1.3 | 3.0 | 5.4 | 8.6 | 1.7 |
| 87.0 to 89.4 | 0.4 | 2.1 | 5.1 | 8.7 | 13.1 | 2.4 |
| 89.4 to 91.9 | 0.5 | 3.0 | 7.4 | 12.2 | 18.8 | 3.1 |
| 91.9 to 94.4 | 0.2 | 0.9 | 2.3 | 3.4 | 5.6 | 1.0 |
| 94.4 to 96.9 | 0.2 | 1.1 | 2.2 | 4.4 | 6.3 | 1.5 |

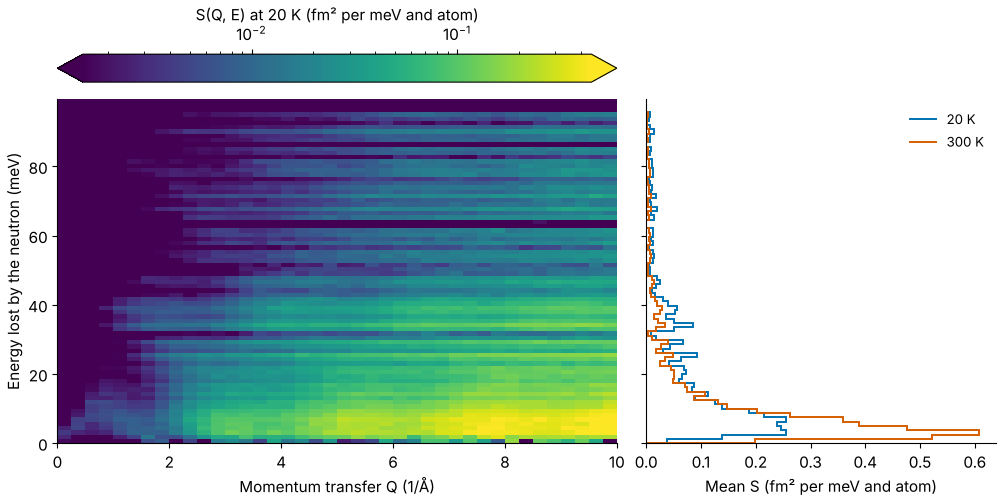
The coherent one-phonon scattering by a powder of S4 at 20 K (left, on a logarithmic scale), and its mean over Q from 2 to 10 1/Å at two temperatures (right). The speckle comes from sampling 100 vectors in each shell of Q.

These are the peaks of the mean spectrum at 20 K. A peak is a bin, 1.24 meV wide, that stands over three combined standard errors above the dip between it and any higher one. The search starts after the first bin that lies wholly above 0.1 THz, and at most the ten highest are listed.

| Energy (meV) | THz | S (fm² per meV and atom) | Standard error of S over ten batches of directions |
| --- | --- | --- | --- |
| 6.8 | 1.65 | 0.2549 | ±0.0027 |
| 14.3 | 3.45 | 0.1131 | ±0.0019 |
| 20.5 | 4.96 | 0.0731 | ±0.0008 |
| 25.5 | 6.16 | 0.0936 | ±0.0009 |
| 29.2 | 7.06 | 0.0668 | ±0.0006 |
| 34.2 | 8.26 | 0.0858 | ±0.0008 |
| 39.1 | 9.46 | 0.0566 | ±0.0005 |
| 46.6 | 11.26 | 0.0243 | ±0.0003 |
| 67.7 | 16.37 | 0.0190 | ±0.0004 |
| 71.4 | 17.27 | 0.0185 | ±0.0003 |

## Limits

As a test, six supercells were drawn from the harmonic phonons' own distribution of displacements, with zero-point motion. This is the rms force that the harmonic constants miss in them, as a share of the whole, at the first of 100, 300 and 600 K where it passes 40%. The test's supercell is smaller than the phonons', and has harmonic constants of its own. A large share need not shift an element's mean frequency much.

| T (K) | All atoms of S4 | F | Ge | Sb | Bi |
| --- | --- | --- | --- | --- | --- |
| 300 | 38% | 42% | 31% | 33% | 39% |
| 600 | 54% | 59% | 40% | 46% | 47% |

The bars cover the sampling alone. Incoherent scattering, absorption, scattering by several phonons and the modes' widths are left out, as is which Q and E an instrument can reach. For these phonons DFT's structure of S4 was relaxed afresh in the learned potential, which changed it by 2.4% in volume and up to 0.35 Å in an atom's place. The phonons are those of the result, which can differ from the search's structure too. With the force constants interpolated between the supercell's own wave vectors, S4 has imaginary modes down to 0.07i THz, which are left out of any sum that meets them. At q = (0, 1/8, 0) in the conventional cell's reciprocal axes, interpolation gives 0.07i THz, and a supercell that holds that wave vector gives 0.12 THz. So that mode is an artefact of the interpolation. In S4 54% of the rms force at 600 K isn't harmonic, so its values at that temperature and above are rough. For F in S4 42% of the rms force isn't harmonic at 300 K, so that element's motion is rough from there. No separate long-range electric term is added to the phonons, so the splitting of longitudinal from transverse optical modes is missing at Γ and rough near it.
